# The orderings of MnSn4HN3 on framework F3

The nominal charges in MnSn4HN3 are Mn +2, Sn +2, H -1 and N -3. This lists ways in which its elements can be arranged on one framework, each relaxed, atoms and cell together. These energies come from a learned interatomic potential, not from DFT, and are for static structures at zero pressure.

Framework F3 was taken from state S34. In its cell of 54 atoms, Mn and Sn share sites, which gives 593775 arrangements. With the shared sites taken as alike it has space group P1, and 2 symmetry operations map the cell on itself. 1048 distinct ones were relaxed. A lattice cluster expansion proposed most of them, by importance sampling, but every energy is the potential's own. In 606 the atoms left the framework as they relaxed.

The mean cell, in Å and degrees: a 6.719, b 8.724, c 16.933, α 94.4, β 97.3, γ 101.1
Its other atoms, in fractional coordinates:
H 0.557 0.956 0.155
H 0.839 0.246 0.012
H 0.164 0.522 0.029
H 0.053 0.954 0.156
H 0.323 0.242 0.010
H 0.654 0.531 0.029
N 0.521 0.884 0.102
N 0.498 0.337 0.628
N 0.654 0.193 0.451
N 0.834 0.672 0.628
N 0.840 0.200 0.066
N 0.493 0.528 0.460
N 0.166 0.002 0.626
N 0.182 0.532 0.091
N 0.826 0.858 0.453
N 0.020 0.885 0.102
N 0.001 0.338 0.630
N 0.160 0.195 0.456
N 0.334 0.669 0.629
N 0.335 0.198 0.065
N 0.995 0.525 0.461
N 0.664 0.004 0.624
N 0.678 0.535 0.089
N 0.323 0.859 0.458
The shared sites:
1 0.455 0.311 0.501
2 0.029 0.153 0.854
3 0.764 0.949 0.029
4 0.271 0.820 0.318
5 0.962 0.123 0.683
6 0.788 0.646 0.503
7 0.852 0.497 0.859
8 0.136 0.300 0.135
9 0.106 0.174 0.315
10 0.799 0.462 0.687
11 0.116 0.979 0.499
12 0.205 0.834 0.863
13 0.975 0.655 0.139
14 0.450 0.509 0.321
15 0.132 0.791 0.688
16 0.950 0.309 0.504
17 0.554 0.169 0.856
18 0.262 0.947 0.032
19 0.773 0.828 0.322
20 0.466 0.124 0.685
21 0.287 0.645 0.504
22 0.340 0.487 0.861
23 0.633 0.302 0.127
24 0.597 0.163 0.314
25 0.299 0.460 0.689
26 0.621 0.979 0.498
27 0.684 0.821 0.859
28 0.480 0.657 0.147
29 0.937 0.498 0.322
30 0.636 0.794 0.686

Each line gives the elements on the shared sites in that order, the space group before relaxing if it isn't P1, the number of arrangements that symmetry makes the same as this one, the relaxed volume in Å³/atom, and the energy in meV per atom above the lowest state of MnSn4HN3 that the search found. These are the 100 lowest of the 1048, in no order.

Mn Sn Sn Sn Sn Sn Sn Sn Sn Sn Mn Sn Mn Sn Sn Sn Sn Mn Sn Sn Mn Sn Sn Sn Sn Sn Sn Sn Sn Mn, ×2, 17.65, +7.9, left the framework
Sn Sn Sn Sn Mn Mn Sn Sn Sn Sn Sn Sn Mn Sn Sn Mn Sn Mn Sn Sn Sn Sn Sn Sn Sn Mn Sn Sn Sn Sn, ×2, 17.69, +10.1, left the framework
Sn Sn Sn Sn Mn Mn Sn Sn Sn Sn Sn Sn Sn Sn Sn Mn Sn Mn Sn Sn Mn Sn Sn Sn Sn Mn Sn Sn Sn Sn, ×2, 17.72, +13.2, left the framework
Mn Sn Sn Sn Mn Mn Sn Sn Sn Sn Mn Sn Sn Sn Sn Sn Sn Mn Sn Sn Sn Sn Sn Sn Sn Mn Sn Sn Sn Sn, ×2, 17.73, +11.6, left the framework
Mn Sn Sn Sn Mn Sn Sn Sn Sn Sn Mn Sn Sn Sn Sn Sn Sn Mn Sn Sn Mn Sn Sn Sn Sn Sn Sn Sn Sn Mn, ×2, 17.66, +10.7
Sn Sn Mn Sn Sn Mn Sn Sn Sn Sn Sn Sn Sn Sn Mn Mn Sn Sn Sn Sn Sn Sn Sn Sn Sn Mn Sn Sn Sn Mn, ×2, 17.68, +9.1
Mn Sn Mn Sn Sn Sn Sn Sn Sn Sn Sn Sn Sn Sn Mn Mn Sn Sn Sn Sn Mn Sn Sn Sn Sn Mn Sn Sn Sn Sn, ×2, 17.64, +9.3
Mn Sn Sn Sn Sn Mn Sn Sn Sn Sn Mn Sn Sn Sn Mn Sn Sn Mn Sn Sn Sn Sn Sn Sn Sn Sn Sn Sn Sn Mn, ×2, 17.66, +11.0
Mn Sn Mn Sn Sn Sn Sn Sn Sn Sn Sn Sn Mn Sn Mn Mn Sn Sn Sn Sn Sn Sn Sn Sn Sn Mn Sn Sn Sn Sn, ×2, 17.61, +10.7, left the framework
Mn Sn Mn Sn Mn Sn Sn Sn Sn Sn Mn Sn Sn Sn Mn Sn Sn Sn Sn Sn Mn Sn Sn Sn Sn Sn Sn Sn Sn Sn, ×2, 17.55, +12.4
Mn Sn Sn Sn Sn Sn Sn Sn Sn Sn Sn Sn Sn Sn Sn Mn Sn Mn Sn Sn Mn Sn Sn Sn Sn Mn Sn Sn Sn Mn, ×2, 17.66, +11.5
Mn Sn Sn Sn Sn Sn Sn Sn Sn Sn Sn Sn Mn Sn Sn Mn Sn Mn Sn Sn Sn Sn Sn Sn Sn Mn Sn Sn Sn Mn, ×2, 17.60, +12.7, left the framework
Mn Sn Sn Sn Sn Mn Sn Sn Sn Sn Sn Sn Sn Sn Sn Sn Sn Mn Sn Sn Mn Sn Sn Sn Sn Mn Sn Sn Sn Mn, ×2, 17.69, +12.2
Mn Sn Sn Sn Sn Mn Sn Sn Sn Sn Sn Sn Mn Sn Sn Sn Sn Mn Sn Sn Sn Sn Sn Sn Sn Mn Sn Sn Sn Mn, ×2, 17.63, +8.4, left the framework
Sn Sn Sn Sn Sn Sn Sn Sn Sn Sn Mn Sn Sn Sn Mn Mn Sn Sn Sn Sn Mn Sn Sn Sn Sn Sn Sn Mn Sn Mn, ×2, 17.57, +9.7, left the framework
Mn Sn Sn Sn Sn Sn Sn Sn Sn Sn Sn Sn Sn Sn Mn Sn Sn Mn Sn Sn Mn Sn Sn Sn Sn Mn Sn Sn Sn Mn, ×2, 17.69, +8.4
Sn Sn Mn Sn Mn Sn Sn Sn Sn Sn Mn Sn Sn Sn Sn Mn Sn Sn Sn Sn Mn Sn Sn Sn Sn Mn Sn Sn Sn Sn, ×2, 17.70, +13.1, left the framework
Sn Sn Sn Sn Sn Sn Sn Sn Sn Mn Sn Sn Sn Sn Sn Mn Sn Mn Sn Mn Mn Sn Sn Sn Sn Mn Sn Sn Sn Sn, ×2, 17.66, +12.9, left the framework
Sn Sn Sn Sn Sn Mn Sn Sn Sn Sn Mn Sn Sn Sn Sn Mn Sn Mn Sn Sn Sn Sn Sn Sn Sn Mn Sn Sn Sn Mn, ×2, 17.69, +11.3
Mn Sn Sn Sn Sn Sn Sn Sn Sn Sn Mn Sn Mn Sn Mn Mn Sn Sn Sn Sn Sn Sn Sn Sn Sn Sn Sn Sn Sn Mn, ×2, 17.56, +12.3, left the framework
Mn Sn Sn Sn Sn Mn Sn Sn Sn Sn Sn Sn Sn Sn Mn Sn Sn Mn Sn Sn Sn Sn Sn Sn Sn Mn Sn Mn Sn Sn, ×2, 17.77, +13.2, left the framework
Sn Sn Mn Sn Mn Sn Sn Sn Sn Sn Mn Sn Sn Sn Sn Mn Sn Sn Sn Sn Mn Sn Sn Sn Sn Sn Sn Mn Sn Sn, ×2, 17.70, +9.9, left the framework
Mn Sn Sn Sn Sn Sn Sn Sn Sn Sn Mn Sn Sn Sn Sn Sn Sn Mn Sn Mn Mn Sn Sn Sn Sn Sn Sn Sn Sn Mn, ×2, 17.64, +12.6
Sn Sn Sn Sn Sn Sn Sn Sn Sn Sn Sn Sn Sn Sn Sn Mn Sn Mn Sn Sn Mn Sn Sn Sn Sn Mn Sn Mn Sn Mn, ×2, 17.66, +10.6, left the framework
Mn Sn Mn Sn Sn Sn Sn Sn Sn Sn Sn Sn Sn Sn Mn Mn Sn Sn Sn Sn Mn Sn Sn Sn Sn Sn Sn Mn Sn Sn, ×2, 17.61, +11.5, left the framework
Mn Sn Sn Sn Sn Sn Sn Sn Sn Sn Sn Sn Sn Sn Mn Mn Sn Mn Sn Sn Sn Sn Sn Sn Sn Mn Sn Mn Sn Sn, ×2, 17.75, +13.2, left the framework
Mn Sn Sn Sn Sn Sn Sn Sn Sn Sn Sn Sn Sn Sn Mn Mn Sn Sn Sn Sn Mn Sn Sn Sn Sn Sn Sn Mn Sn Mn, ×2, 17.55, +12.8, left the framework
Mn Sn Mn Sn Sn Sn Sn Sn Sn Sn Sn Sn Sn Sn Mn Mn Sn Sn Sn Sn Mn Sn Sn Sn Sn Sn Sn Sn Sn Mn, ×2, 17.64, +11.0
Mn Sn Sn Sn Mn Mn Sn Sn Sn Sn Mn Sn Sn Sn Sn Sn Sn Mn Sn Sn Sn Sn Sn Sn Sn Sn Sn Sn Sn Mn, ×2, 17.66, +11.5
Sn Sn Sn Sn Sn Sn Sn Sn Sn Mn Sn Sn Mn Sn Mn Mn Sn Sn Sn Sn Mn Sn Sn Sn Sn Mn Sn Sn Sn Sn, ×2, 17.75, +12.2, left the framework
Mn Sn Sn Sn Sn Mn Sn Sn Sn Sn Mn Sn Sn Sn Sn Sn Sn Mn Sn Sn Mn Sn Sn Sn Sn Sn Sn Sn Sn Mn, ×2, 17.68, +10.6
Mn Sn Sn Sn Sn Mn Sn Sn Sn Sn Mn Sn Mn Sn Sn Sn Sn Mn Sn Sn Sn Sn Sn Sn Sn Sn Sn Sn Sn Mn, ×2, 17.65, +8.9, left the framework
Sn Sn Mn Sn Sn Mn Sn Sn Sn Sn Sn Sn Mn Sn Sn Mn Sn Sn Sn Sn Sn Sn Sn Sn Sn Mn Sn Sn Sn Mn, ×2, 17.77, +13.6, left the framework
Mn Sn Mn Sn Mn Sn Sn Sn Sn Sn Mn Sn Mn Sn Sn Sn Sn Sn Sn Sn Mn Sn Sn Sn Sn Sn Sn Sn Sn Sn, ×2, 17.68, +7.7, left the framework
Sn Sn Sn Sn Sn Mn Sn Sn Sn Sn Sn Sn Mn Sn Mn Mn Sn Mn Sn Sn Sn Sn Sn Sn Sn Mn Sn Sn Sn Sn, ×2, 17.74, +12.4
Mn Sn Mn Sn Sn Mn Sn Sn Sn Sn Mn Sn Sn Sn Mn Sn Sn Sn Sn Sn Mn Sn Sn Sn Sn Sn Sn Sn Sn Sn, ×2, 17.67, +12.7
Mn Sn Sn Sn Sn Sn Sn Sn Sn Sn Sn Sn Sn Sn Mn Mn Sn Mn Sn Sn Sn Sn Sn Sn Sn Mn Sn Sn Sn Mn, ×2, 17.62, +7.4
Sn Sn Mn Sn Sn Sn Sn Sn Sn Sn Mn Sn Mn Sn Mn Mn Sn Sn Sn Sn Sn Sn Sn Sn Sn Mn Sn Sn Sn Sn, ×2, 17.67, +12.8, left the framework
Mn Sn Mn Sn Sn Sn Sn Sn Sn Sn Mn Sn Sn Sn Mn Mn Sn Sn Sn Sn Mn Sn Sn Sn Sn Sn Sn Sn Sn Sn, ×2, 17.66, +10.8
Mn Sn Mn Sn Sn Sn Sn Sn Sn Sn Mn Sn Mn Sn Mn Mn Sn Sn Sn Sn Sn Sn Sn Sn Sn Sn Sn Sn Sn Sn, ×2, 17.64, +13.1, left the framework
Mn Sn Sn Sn Sn Sn Sn Sn Sn Sn Mn Sn Sn Sn Sn Mn Sn Mn Sn Sn Mn Sn Sn Sn Sn Sn Sn Sn Sn Mn, ×2, 17.67, +9.2
Mn Sn Sn Sn Sn Sn Sn Sn Sn Sn Mn Sn Mn Sn Sn Mn Sn Mn Sn Sn Sn Sn Sn Sn Sn Sn Sn Sn Sn Mn, ×2, 17.62, +11.4, left the framework
Sn Sn Sn Sn Sn Sn Sn Sn Sn Sn Mn Sn Sn Sn Sn Mn Sn Mn Sn Sn Mn Sn Sn Sn Sn Mn Sn Sn Sn Mn, ×2, 17.67, +11.9
Sn Sn Sn Sn Sn Sn Sn Sn Sn Sn Mn Sn Mn Sn Sn Mn Sn Mn Sn Sn Sn Sn Sn Sn Sn Mn Sn Sn Sn Mn, ×2, 17.65, +13.0, left the framework
Mn Sn Mn Sn Sn Sn Sn Sn Sn Sn Sn Sn Mn Sn Mn Sn Sn Sn Sn Sn Mn Sn Sn Sn Sn Mn Sn Sn Sn Sn, ×2, 17.64, +7.3, left the framework
Mn Sn Mn Sn Mn Mn Sn Sn Sn Sn Sn Sn Sn Sn Sn Sn Sn Sn Sn Sn Mn Sn Sn Sn Sn Mn Sn Sn Sn Sn, ×2, 17.71, +12.1, left the framework
Sn Sn Sn Sn Mn Mn Sn Sn Sn Sn Mn Sn Sn Sn Sn Mn Sn Mn Sn Sn Mn Sn Sn Sn Sn Sn Sn Sn Sn Sn, ×2, 17.75, +12.9, left the framework
Mn Sn Mn Sn Sn Sn Sn Sn Sn Sn Sn Sn Sn Sn Sn Mn Sn Sn Sn Mn Mn Sn Sn Sn Sn Mn Sn Sn Sn Sn, ×2, 17.71, +11.8, left the framework
Sn Sn Sn Sn Sn Sn Sn Sn Sn Sn Mn Sn Sn Sn Sn Mn Sn Mn Sn Sn Mn Sn Sn Sn Sn Sn Sn Mn Sn Mn, ×2, 17.64, +6.5, left the framework
Mn Sn Mn Sn Sn Sn Sn Sn Sn Mn Sn Sn Mn Sn Sn Sn Sn Sn Sn Sn Mn Sn Sn Sn Sn Mn Sn Sn Sn Sn, ×2, 17.80, +12.9, left the framework
Mn Sn Sn Sn Sn Sn Sn Sn Sn Sn Sn Sn Sn Sn Mn Sn Sn Mn Sn Sn Mn Sn Sn Sn Sn Mn Sn Mn Sn Sn, ×2, 17.75, +13.2, left the framework
Mn Sn Sn Sn Sn Sn Sn Sn Sn Mn Mn Sn Sn Sn Sn Sn Sn Mn Sn Sn Mn Sn Sn Sn Sn Sn Sn Sn Sn Mn, ×2, 17.68, +11.5
Mn Sn Sn Sn Sn Sn Sn Sn Sn Sn Mn Sn Mn Sn Mn Sn Sn Sn Sn Sn Mn Sn Sn Sn Sn Sn Sn Sn Sn Mn, ×2, 17.59, +11.5, left the framework
Mn Sn Sn Sn Sn Sn Sn Mn Sn Sn Mn Sn Sn Sn Sn Sn Sn Mn Sn Sn Mn Sn Sn Sn Sn Sn Sn Sn Sn Mn, ×2, 17.75, +13.1, left the framework
Sn Sn Mn Sn Sn Sn Sn Sn Sn Sn Mn Sn Sn Sn Sn Mn Sn Sn Sn Mn Mn Sn Sn Sn Sn Sn Sn Sn Sn Mn, ×2, 17.52, +13.5
Sn Sn Sn Sn Sn Mn Sn Sn Sn Sn Mn Sn Sn Sn Sn Sn Sn Mn Sn Sn Mn Sn Sn Sn Sn Sn Sn Mn Sn Mn, ×2, 17.64, +12.0, left the framework
Mn Sn Sn Sn Sn Mn Sn Sn Sn Sn Sn Sn Sn Sn Sn Mn Sn Mn Sn Sn Sn Sn Sn Sn Sn Sn Sn Mn Sn Mn, ×2, 17.63, +11.1, left the framework
Sn Sn Sn Sn Sn Mn Sn Sn Sn Sn Sn Sn Sn Sn Sn Mn Sn Mn Sn Sn Sn Sn Sn Sn Sn Mn Sn Mn Sn Mn, ×2, 17.67, +9.4, left the framework
Mn Sn Sn Sn Mn Mn Sn Sn Sn Sn Sn Sn Mn Sn Sn Sn Sn Mn Sn Sn Sn Sn Sn Sn Sn Mn Sn Sn Sn Sn, ×2, 17.69, +8.9, left the framework
Sn Sn Sn Sn Sn Sn Sn Sn Sn Sn Mn Sn Mn Sn Sn Mn Sn Mn Sn Sn Mn Sn Sn Sn Sn Sn Sn Sn Sn Mn, ×2, 17.66, +7.9, left the framework
Mn Sn Mn Sn Sn Sn Sn Sn Sn Sn Sn Sn Sn Sn Mn Mn Sn Sn Sn Sn Sn Sn Sn Sn Sn Mn Sn Sn Sn Mn, ×2, 17.60, +8.0
Sn Sn Sn Sn Sn Mn Sn Sn Sn Sn Sn Sn Mn Sn Sn Mn Sn Mn Sn Sn Sn Sn Sn Sn Sn Mn Sn Sn Sn Mn, ×2, 17.62, +8.2, left the framework
Mn Sn Sn Sn Sn Mn Sn Sn Sn Sn Mn Sn Sn Sn Sn Sn Sn Mn Sn Sn Sn Sn Sn Sn Sn Mn Sn Sn Sn Mn, ×2, 17.67, +11.2
Sn Sn Sn Sn Sn Mn Sn Sn Sn Sn Mn Sn Mn Sn Sn Sn Sn Mn Sn Sn Mn Sn Sn Sn Sn Sn Sn Sn Sn Mn, ×2, 17.66, +13.5, left the framework
Mn Sn Sn Sn Sn Sn Sn Sn Sn Sn Mn Sn Sn Sn Mn Sn Sn Sn Sn Sn Mn Sn Sn Sn Sn Sn Sn Mn Sn Mn, ×2, 17.57, +9.4, left the framework
Mn Sn Sn Sn Mn Sn Sn Sn Sn Sn Sn Sn Sn Sn Sn Mn Sn Mn Sn Sn Mn Sn Sn Sn Sn Mn Sn Sn Sn Sn, ×2, 17.69, +11.9, left the framework
Mn Sn Sn Sn Mn Mn Sn Sn Sn Sn Sn Sn Mn Sn Sn Sn Sn Sn Sn Mn Sn Sn Sn Sn Sn Mn Sn Sn Sn Sn, ×2, 17.66, +11.4, left the framework
Sn Sn Sn Sn Mn Sn Sn Sn Sn Sn Sn Sn Sn Sn Sn Mn Sn Mn Sn Sn Mn Sn Sn Sn Sn Mn Sn Mn Sn Sn, ×2, 17.72, +11.2, left the framework
Mn Sn Sn Sn Sn Mn Sn Sn Sn Sn Sn Sn Sn Sn Sn Sn Sn Mn Sn Mn Mn Sn Sn Sn Sn Mn Sn Sn Sn Sn, ×2, 17.67, +11.6, left the framework
Sn Sn Mn Sn Sn Mn Sn Sn Sn Sn Mn Sn Sn Sn Sn Mn Sn Sn Sn Mn Mn Sn Sn Sn Sn Sn Sn Sn Sn Sn, ×2, 17.71, +10.6, left the framework
Mn Sn Sn Sn Sn Mn Sn Sn Sn Sn Mn Sn Sn Sn Sn Mn Sn Mn Sn Mn Sn Sn Sn Sn Sn Sn Sn Sn Sn Sn, ×2, 17.67, +11.7, left the framework
Sn Sn Sn Sn Sn Mn Sn Sn Sn Sn Mn Sn Sn Sn Sn Mn Sn Mn Sn Mn Sn Sn Sn Sn Sn Mn Sn Sn Sn Sn, ×2, 17.67, +11.3, left the framework
Sn Sn Sn Sn Sn Sn Sn Sn Sn Sn Mn Sn Sn Sn Mn Mn Sn Mn Sn Sn Mn Sn Sn Sn Sn Sn Sn Mn Sn Sn, ×2, 17.70, +12.9, left the framework
Mn Sn Sn Sn Sn Sn Sn Sn Sn Sn Sn Sn Sn Sn Sn Sn Sn Mn Sn Sn Mn Sn Sn Sn Sn Mn Sn Mn Sn Mn, ×2, 17.67, +8.9, left the framework
Sn Sn Mn Sn Sn Sn Sn Sn Sn Sn Mn Sn Sn Sn Sn Mn Sn Sn Sn Sn Mn Sn Sn Sn Sn Sn Sn Mn Sn Mn, ×2, 17.75, +13.5, left the framework
Sn Sn Sn Sn Sn Sn Sn Sn Sn Sn Mn Sn Sn Sn Sn Mn Sn Mn Sn Sn Sn Sn Sn Sn Sn Mn Sn Mn Sn Mn, ×2, 17.66, +12.6, left the framework
Mn Sn Sn Sn Sn Sn Sn Sn Sn Sn Sn Sn Sn Sn Mn Sn Sn Sn Sn Sn Mn Sn Sn Sn Sn Mn Sn Mn Sn Mn, ×2, 17.59, +10.7, left the framework
Sn Sn Sn Sn Sn Sn Sn Sn Sn Mn Mn Sn Mn Sn Sn Mn Sn Sn Sn Sn Mn Sn Sn Sn Sn Sn Sn Sn Sn Mn, ×2, 17.77, +12.7, left the framework
Sn Sn Sn Sn Mn Mn Sn Sn Sn Sn Mn Sn Sn Sn Sn Mn Sn Mn Sn Sn Sn Sn Sn Sn Sn Sn Sn Sn Sn Mn, ×2, 17.66, +13.3
Sn Sn Mn Sn Mn Sn Sn Sn Sn Sn Mn Sn Mn Sn Sn Mn Sn Sn Sn Sn Mn Sn Sn Sn Sn Sn Sn Sn Sn Sn, ×2, 17.69, +9.7, left the framework
Sn Sn Sn Sn Sn Mn Sn Sn Sn Sn Mn Sn Mn Sn Sn Mn Sn Mn Sn Sn Sn Sn Sn Sn Sn Sn Sn Sn Sn Mn, ×2, 17.65, +7.6, left the framework
Sn Sn Sn Sn Sn Mn Sn Sn Sn Sn Mn Sn Sn Sn Sn Mn Sn Mn Sn Sn Mn Sn Sn Sn Sn Sn Sn Sn Sn Mn, ×2, 17.70, +10.9
Mn Sn Sn Sn Sn Sn Sn Sn Sn Sn Mn Sn Mn Sn Sn Sn Sn Mn Sn Sn Sn Sn Sn Sn Sn Mn Sn Sn Sn Mn, ×2, 17.64, +12.9, left the framework
Mn Sn Sn Sn Sn Sn Sn Sn Sn Sn Mn Sn Sn Sn Sn Sn Sn Mn Sn Sn Mn Sn Sn Sn Sn Mn Sn Sn Sn Mn, ×2, 17.68, +11.3
Mn Sn Sn Sn Sn Sn Sn Sn Sn Sn Sn Sn Mn Sn Mn Mn Sn Mn Sn Sn Sn Sn Sn Sn Sn Mn Sn Sn Sn Sn, ×2, 17.73, +13.3, left the framework
Sn Sn Mn Sn Sn Sn Sn Sn Sn Sn Sn Sn Mn Sn Mn Mn Sn Sn Sn Sn Mn Sn Sn Sn Sn Mn Sn Sn Sn Sn, ×2, 17.64, +7.9, left the framework
Mn Sn Sn Sn Sn Sn Sn Sn Sn Sn Sn Sn Mn Sn Sn Mn Sn Mn Sn Sn Mn Sn Sn Sn Sn Sn Sn Sn Sn Mn, ×2, 17.64, +12.1, left the framework
Mn Sn Mn Sn Sn Sn Sn Sn Sn Sn Mn Sn Mn Sn Sn Sn Sn Sn Sn Sn Mn Sn Sn Sn Sn Sn Sn Sn Sn Mn, ×2, 17.79, +13.4
Mn Sn Sn Sn Sn Sn Sn Sn Sn Sn Mn Sn Sn Sn Sn Mn Sn Mn Sn Mn Mn Sn Sn Sn Sn Sn Sn Sn Sn Sn, ×2, 17.66, +10.9, left the framework
Sn Sn Sn Sn Sn Sn Sn Sn Sn Sn Mn Sn Sn Sn Sn Mn Sn Mn Sn Mn Mn Sn Sn Sn Sn Mn Sn Sn Sn Sn, ×2, 17.66, +11.4, left the framework
Sn Sn Mn Sn Sn Sn Sn Sn Sn Mn Sn Sn Mn Sn Sn Mn Sn Sn Sn Sn Mn Sn Sn Sn Sn Mn Sn Sn Sn Sn, ×2, 17.77, +13.3, left the framework
Sn Sn Sn Sn Sn Sn Sn Sn Sn Sn Sn Sn Sn Sn Mn Mn Sn Mn Sn Sn Mn Sn Sn Sn Sn Mn Sn Mn Sn Sn, ×2, 17.69, +13.3, left the framework
Sn Sn Sn Sn Sn Mn Sn Sn Sn Sn Mn Sn Sn Sn Sn Mn Sn Mn Sn Sn Sn Sn Sn Sn Mn Sn Sn Sn Sn Mn, ×2, 17.65, +11.9
Sn Sn Mn Sn Sn Mn Sn Sn Sn Sn Mn Sn Sn Sn Mn Mn Sn Sn Sn Sn Sn Sn Sn Sn Mn Sn Sn Sn Sn Sn, ×2, 17.65, +12.9
Mn Sn Sn Sn Sn Sn Sn Sn Sn Sn Mn Sn Sn Sn Sn Sn Sn Mn Sn Sn Mn Sn Sn Sn Sn Sn Sn Mn Sn Mn, ×2, 17.63, +5.7, left the framework
Sn Sn Mn Sn Sn Sn Sn Sn Sn Sn Mn Sn Mn Sn Sn Mn Sn Sn Sn Mn Mn Sn Sn Sn Sn Sn Sn Sn Sn Sn, ×2, 17.69, +8.4, left the framework
Mn Sn Sn Sn Sn Mn Sn Sn Sn Sn Sn Sn Sn Sn Sn Mn Sn Mn Sn Mn Sn Sn Sn Sn Sn Mn Sn Sn Sn Sn, ×2, 17.66, +10.8, left the framework
Sn Sn Sn Sn Sn Sn Sn Sn Sn Mn Mn Sn Sn Sn Sn Mn Sn Mn Sn Sn Mn Sn Sn Sn Sn Sn Sn Sn Sn Mn, ×2, 17.69, +11.9
Mn Sn Sn Sn Sn Mn Sn Sn Sn Sn Mn Sn Sn Sn Sn Sn Sn Mn Sn Mn Mn Sn Sn Sn Sn Sn Sn Sn Sn Sn, ×2, 17.70, +12.7, left the framework
Sn Sn Mn Sn Sn Mn Sn Sn Sn Sn Sn Sn Sn Sn Sn Mn Sn Sn Sn Mn Mn Sn Sn Sn Sn Mn Sn Sn Sn Sn, ×2, 17.73, +11.1, left the framework

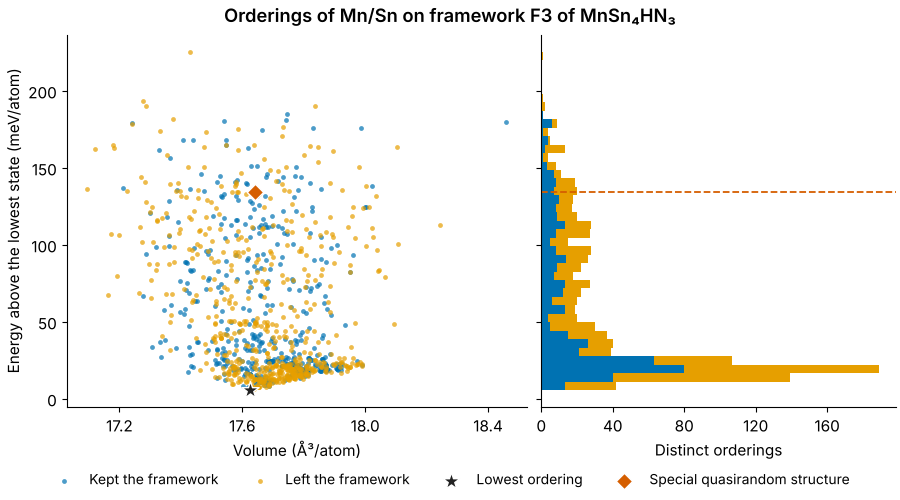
A sample of 1,048 orderings of Mn/Sn in the 54-atom cell of framework F3, weighted towards low energies, lies from +5.7 to +225.5 meV/atom once relaxed. The special quasirandom structure lies at +134.0. In 606 the atoms left the framework.
